# Thermal expansion and heat capacity: CaAlSClO, polymorph S2

The nominal charges in CaAlSClO are Ca +2, Al +3, S -2, Cl -1 and O -2.

The phonons here are calculated in the learned interatomic potential that was used for the structure search.

A harmonic crystal doesn't expand. A real one does because its frequencies change with strain, so that straining it can lower the phonons' free energy at the cost of some elastic energy. Two routes are taken. The first expands to first order about the static structure, which gives every direction. The second finds the least of the free energy over several volumes, which also gives the bulk modulus against temperature, but it keeps the static shape of the cell at each volume. Neither includes the change of frequency that the phonons' own amplitudes bring.

## Polymorph S2

The structure (P1, 60 atoms) was taken from DFT and relaxed again in the learned potential, since phonons need a structure at rest in the forces that are used. Its volume went from 20.963 to 21.020 Å³ per atom, a change of 0.3%, and the furthest that an atom moved within the cell was 0.040 Å. The conventional cell is then a = 7.382, b = 11.363 and c = 15.716 Å, with α = 96.8°, β = 97.9° and γ = 102.3°.

The force constants come from moving each of the 60 atoms of the primitive cell by ±0.02 Å along three axes, in a supercell of 2160 atoms whose shortest repeat is 36.6 Å. On a mesh of 10×6×4 wave vectors, which avoids Γ, the frequencies reach 24.98 THz and average 9.11 THz. The lowest is 0.32 THz, so none is imaginary.

The mesh's modes are spread as follows, per atom of the crystal. Each mode is divided among the elements by their shares of its kinetic energy.

| Frequency (THz) | All | O | Al | S | Cl | Ca |
| --- | --- | --- | --- | --- | --- | --- |
| 0.00 to 0.83 | 0.0060 | 0.0006 | 0.0009 | 0.0012 | 0.0016 | 0.0016 |
| 0.83 to 1.67 | 0.0725 | 0.0023 | 0.0040 | 0.0089 | 0.0369 | 0.0204 |
| 1.67 to 2.50 | 0.1808 | 0.0044 | 0.0073 | 0.0296 | 0.0856 | 0.0539 |
| 2.50 to 3.33 | 0.2260 | 0.0071 | 0.0111 | 0.0412 | 0.0844 | 0.0821 |
| 3.33 to 4.16 | 0.2260 | 0.0100 | 0.0174 | 0.0449 | 0.0910 | 0.0628 |
| 4.16 to 5.00 | 0.2221 | 0.0129 | 0.0225 | 0.0608 | 0.0762 | 0.0498 |
| 5.00 to 5.83 | 0.2240 | 0.0147 | 0.0263 | 0.0620 | 0.0675 | 0.0535 |
| 5.83 to 6.66 | 0.2126 | 0.0160 | 0.0256 | 0.0602 | 0.0542 | 0.0567 |
| 6.66 to 7.49 | 0.2350 | 0.0241 | 0.0323 | 0.0593 | 0.0468 | 0.0725 |
| 7.49 to 8.33 | 0.2226 | 0.0240 | 0.0260 | 0.0529 | 0.0403 | 0.0794 |
| 8.33 to 9.16 | 0.1446 | 0.0290 | 0.0271 | 0.0355 | 0.0127 | 0.0402 |
| 9.16 to 9.99 | 0.1003 | 0.0364 | 0.0214 | 0.0236 | 0.0018 | 0.0170 |
| 9.99 to 10.83 | 0.0785 | 0.0343 | 0.0212 | 0.0167 | 0.0004 | 0.0059 |
| 10.83 to 11.66 | 0.0621 | 0.0259 | 0.0193 | 0.0149 | 0.0001 | 0.0019 |
| 11.66 to 12.49 | 0.0504 | 0.0192 | 0.0155 | 0.0146 | 0.0000 | 0.0010 |
| 12.49 to 13.32 | 0.0315 | 0.0075 | 0.0142 | 0.0095 | 0.0000 | 0.0002 |
| 13.32 to 14.16 | 0.0304 | 0.0052 | 0.0166 | 0.0084 | 0.0000 | 0.0001 |
| 14.16 to 14.99 | 0.0439 | 0.0068 | 0.0257 | 0.0112 | 0.0000 | 0.0001 |
| 14.99 to 15.82 | 0.0429 | 0.0048 | 0.0279 | 0.0100 | 0.0000 | 0.0001 |
| 15.82 to 16.65 | 0.0492 | 0.0036 | 0.0386 | 0.0069 | 0.0000 | 0.0001 |
| 16.65 to 17.49 | 0.1017 | 0.0078 | 0.0758 | 0.0179 | 0.0001 | 0.0001 |
| 17.49 to 18.32 | 0.0358 | 0.0033 | 0.0250 | 0.0075 | 0.0000 | 0.0000 |
| 18.32 to 19.15 | 0.0011 | 0.0001 | 0.0007 | 0.0003 | 0.0000 | 0.0000 |
| 19.15 to 19.99 | 0.0493 | 0.0359 | 0.0132 | 0.0002 | 0.0000 | 0.0000 |
| 19.99 to 20.82 | 0.0885 | 0.0658 | 0.0222 | 0.0004 | 0.0000 | 0.0000 |
| 20.82 to 21.65 | 0.0474 | 0.0358 | 0.0113 | 0.0002 | 0.0000 | 0.0000 |
| 21.65 to 22.48 | 0.0768 | 0.0608 | 0.0156 | 0.0003 | 0.0000 | 0.0001 |
| 22.48 to 23.32 | 0.0701 | 0.0531 | 0.0166 | 0.0004 | 0.0000 | 0.0001 |
| 23.32 to 24.15 | 0.0636 | 0.0456 | 0.0175 | 0.0004 | 0.0000 | 0.0001 |
| 24.15 to 24.98 | 0.0043 | 0.0031 | 0.0012 | 0.0000 | 0.0000 | 0.0000 |

### Heat capacity and entropy

With x = hν/kT, a mode adds k·x²eˣ/(eˣ − 1)² to the heat capacity, k[x/(eˣ − 1) − ln(1 − e⁻ˣ)] to the entropy, and hν/2 + kT ln(1 − e⁻ˣ) to the free energy. These are averaged over the mesh, and given per atom. The mean square frequency is 123.46 THz², which corresponds to a Debye temperature of (h/k)·√(5⟨ν²⟩/3) = 688 K.

| T (K) | Free energy (meV) | Energy (meV) | Entropy (k) | Cv (k) | Cv (J/(g K)) |
| --- | --- | --- | --- | --- | --- |
| 0 | 56.54 | 56.54 | 0.0000 | 0.0000 | 0.0000 |
| 30 | 56.49 | 56.70 | 0.0839 | 0.2123 | 0.0586 |
| 40 | 56.38 | 56.95 | 0.1661 | 0.3694 | 0.1020 |
| 50 | 56.19 | 57.34 | 0.2664 | 0.5360 | 0.1480 |
| 75 | 55.31 | 58.94 | 0.5611 | 0.9366 | 0.2586 |
| 100 | 53.76 | 61.33 | 0.8780 | 1.2698 | 0.3506 |
| 125 | 51.53 | 64.36 | 1.1908 | 1.5337 | 0.4234 |
| 150 | 48.64 | 67.90 | 1.4898 | 1.7448 | 0.4817 |
| 200 | 41.02 | 76.14 | 2.0378 | 2.0603 | 0.5688 |
| 250 | 31.17 | 85.52 | 2.5226 | 2.2812 | 0.6298 |
| 300 | 19.36 | 95.71 | 2.9533 | 2.4394 | 0.6735 |
| 350 | 5.79 | 106.48 | 3.3384 | 2.5544 | 0.7053 |
| 400 | −9.36 | 117.67 | 3.6853 | 2.6395 | 0.7288 |
| 450 | −25.92 | 129.19 | 4.0001 | 2.7035 | 0.7464 |
| 500 | −43.79 | 140.95 | 4.2876 | 2.7526 | 0.7600 |
| 600 | −82.98 | 164.99 | 4.7960 | 2.8211 | 0.7789 |
| 700 | −126.25 | 189.50 | 5.2344 | 2.8652 | 0.7911 |
| 800 | −173.04 | 214.33 | 5.6191 | 2.8951 | 0.7993 |
| 900 | −222.97 | 239.37 | 5.9614 | 2.9161 | 0.8051 |
| 1000 | −275.69 | 264.57 | 6.2694 | 2.9315 | 0.8094 |

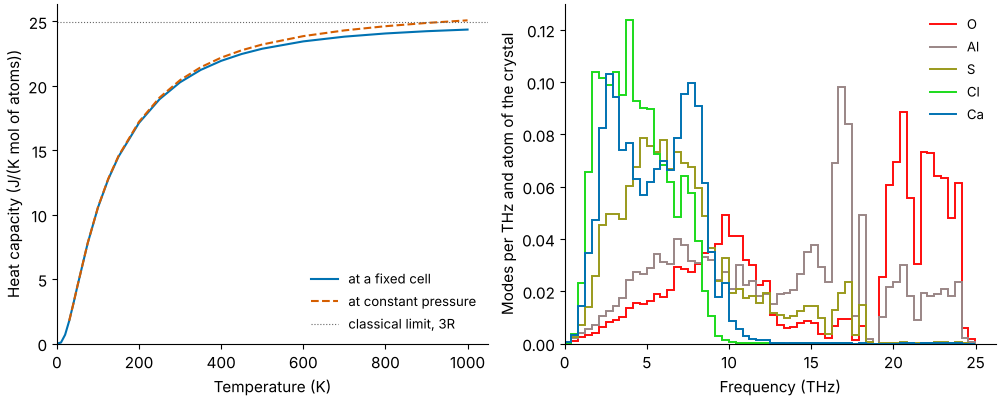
The lattice's heat capacity in S2 (left), and the density of the phonons from which it comes, divided among the elements by their shares of each mode's kinetic energy (right).

### Stiffness

The cell was strained by ±0.6% in each of the six Voigt directions, with shears as engineering strains, and its atoms were relaxed each time. x, y and z are the Cartesian axes in which the conventional cell's unit vectors are a = (1.000, 0.000, 0.000), b = (−0.213, 0.977, 0.000), c = (−0.137, −0.150, 0.979). Stresses are in GPa, and positive in tension.

| Strain | xx | yy | zz | yz | xz | xy | Energy (meV/atom) | Largest shift (Å) |
| --- | --- | --- | --- | --- | --- | --- | --- | --- |
| +xx | 0.577 | 0.141 | 0.088 | 0.011 | −0.021 | −0.015 | 0.232 | 0.027 |
| −xx | −0.591 | −0.144 | −0.093 | −0.013 | 0.017 | 0.018 | 0.236 | 0.024 |
| +yy | 0.141 | 0.554 | 0.116 | 0.014 | 0.009 | 0.006 | 0.223 | 0.027 |
| −yy | −0.145 | −0.563 | −0.122 | −0.013 | −0.011 | −0.004 | 0.225 | 0.028 |
| +zz | 0.087 | 0.118 | 0.305 | 0.008 | −0.010 | 0.009 | 0.121 | 0.040 |
| −zz | −0.094 | −0.121 | −0.320 | −0.007 | 0.004 | −0.010 | 0.125 | 0.035 |
| +yz | 0.011 | 0.014 | 0.006 | 0.082 | −0.003 | −0.002 | 0.032 | 0.016 |
| −yz | −0.013 | −0.013 | −0.009 | −0.082 | 0.002 | 0.002 | 0.036 | 0.016 |
| +xz | −0.021 | 0.011 | −0.008 | −0.004 | 0.072 | 0.008 | 0.032 | 0.032 |
| −xz | 0.017 | −0.009 | 0.006 | 0.002 | −0.074 | −0.008 | 0.033 | 0.029 |
| +xy | −0.017 | 0.005 | 0.010 | −0.002 | 0.008 | 0.178 | 0.074 | 0.010 |
| −xy | 0.016 | −0.005 | −0.010 | 0.002 | −0.009 | −0.180 | 0.075 | 0.010 |

Each column of the stiffness is the difference between two such stresses over 0.012. So C₁₁ = (0.577 − (−0.591))/0.012 = 97.3 GPa. Making the matrix symmetric and giving it the relaxed structure's symmetry changes no entry by more than 0.1 GPa.

| C (GPa) | xx | yy | zz | yz | xz | xy |
| --- | --- | --- | --- | --- | --- | --- |
| xx | 97.3 | 23.8 | 15.0 | 2.0 | −3.2 | −2.8 |
| yy | 23.8 | 93.1 | 19.8 | 2.2 | 1.7 | 0.8 |
| zz | 15.0 | 19.8 | 52.0 | 1.2 | −1.1 | 1.7 |
| yz | 2.0 | 2.2 | 1.2 | 13.7 | −0.5 | −0.3 |
| xz | −3.2 | 1.7 | −1.1 | −0.5 | 12.2 | 1.4 |
| xy | −2.8 | 0.8 | 1.7 | −0.3 | 1.4 | 29.8 |

Its least eigenvalue is 11.7 GPa, so it resists every strain. Its inverse is the compliance S, and one over the sum of S's upper left nine entries is the static bulk modulus under even pressure, 36.1 GPa.

### Grüneisen parameters

The force constants were calculated again in each of the twelve strained cells. A mode with eigenvector e and angular frequency ω then has γᵢ = −⟨e|∂D/∂εᵢ|e⟩/(2ω²) = −∂ln ω/∂εᵢ, where D is the dynamical matrix, and its volume parameter is the mean of γ along x, y and z. The optical modes at Γ are these. Modes within 0.005 THz share their mean. No separate long-range electric term is added to the phonons, so the splitting of longitudinal from transverse optical modes is missing at Γ and rough near it.

| Mode | THz | Mostly | γ xx | γ yy | γ zz | γ volume |
| --- | --- | --- | --- | --- | --- | --- |
| 4 | 1.19 | Cl 71% | 5.18 | −2.54 | 7.28 | 3.31 |
| 5 | 1.23 | Cl 54% | 5.28 | −3.82 | 4.04 | 1.83 |
| 6 | 1.50 | Ca 40% | −0.76 | 0.05 | −0.28 | −0.33 |
| 7 | 1.57 | Cl 45% | −0.72 | −1.51 | 0.32 | −0.64 |
| 8 | 1.62 | Cl 60% | 0.37 | 0.30 | 0.10 | 0.26 |
| 9 | 1.82 | Cl 34% | 2.71 | −1.79 | 1.07 | 0.66 |
| 10 | 1.88 | Cl 47% | 1.33 | −1.00 | 1.15 | 0.49 |
| 11 | 1.95 | Cl 55% | 1.63 | −0.19 | 1.62 | 1.02 |
| 12 | 2.16 | Cl 69% | 2.63 | −0.32 | 4.26 | 2.19 |
| 13 | 2.18 | Cl 55% | 0.03 | 0.26 | 0.46 | 0.25 |
| 14 | 2.27 | Ca 33% | 1.48 | 0.97 | 0.84 | 1.10 |
| 15 | 2.31 | Cl 41% | −0.10 | 0.54 | 0.78 | 0.41 |
| 16 | 2.36 | Cl 53% | 2.47 | 0.82 | 2.84 | 2.04 |
| 17 | 2.40 | Cl 34% | 1.85 | 0.71 | 0.71 | 1.09 |
| 18 | 2.47 | Ca 34% | 2.29 | 0.39 | 1.11 | 1.26 |
| 19 | 2.51 | Ca 35% | 1.54 | 0.47 | 1.00 | 1.00 |
| 20 | 2.64 | Ca 51% | 0.25 | 1.75 | 0.45 | 0.81 |
| 21 | 2.68 | Cl 40% | 0.38 | 0.68 | 0.43 | 0.50 |
| 22 | 2.77 | Ca 45% | 0.80 | 1.42 | 0.75 | 0.99 |
| 23 | 2.84 | Cl 48% | 2.29 | 0.57 | 1.48 | 1.45 |
| 24 | 2.93 | Ca 43% | 1.44 | 1.32 | 0.85 | 1.20 |
| 25 | 2.98 | Cl 43% | 2.17 | 1.07 | 0.64 | 1.29 |
| 26 | 3.03 | Ca 45% | 1.74 | 1.26 | 0.74 | 1.25 |
| 27 | 3.12 | Cl 40% | 1.06 | 0.77 | 0.75 | 0.86 |
| 28 | 3.18 | Cl 40% | 0.75 | 0.38 | 0.40 | 0.51 |
| 29 | 3.27 | Ca 38% | 0.72 | 0.45 | 0.53 | 0.57 |
| 30 | 3.34 | Cl 58% | 1.39 | 0.54 | 0.86 | 0.93 |
| 31 | 3.40 | Cl 54% | 2.60 | 0.86 | 0.59 | 1.35 |
| 32 | 3.44 | Cl 38% | 0.65 | 0.35 | 0.32 | 0.44 |
| 33 | 3.54 | Cl 49% | 1.47 | 0.50 | 0.53 | 0.84 |
| 34 | 3.64 | Cl 49% | 1.13 | 0.37 | 0.22 | 0.57 |
| 35 | 3.71 | Cl 42% | 1.27 | 1.39 | 0.30 | 0.99 |
| 36 | 3.76 | Cl 54% | 0.73 | 1.14 | 1.01 | 0.96 |
| 37 | 3.80 | Cl 57% | 1.22 | 1.02 | 0.70 | 0.98 |
| 38 | 3.89 | Cl 60% | 1.02 | 1.36 | 1.11 | 1.16 |
| 39 | 3.94 | Cl 50% | 1.37 | 0.91 | 0.64 | 0.98 |
| 40 | 3.96 | Cl 44% | 0.86 | 0.99 | 0.38 | 0.74 |
| 41 | 4.05 | Cl 42% | 1.57 | 0.77 | 0.88 | 1.07 |
| 42 | 4.10 | Cl 43% | 0.63 | 0.75 | 0.21 | 0.53 |
| 43 | 4.12 | Cl 39% | 0.85 | 0.70 | 0.37 | 0.64 |
| 44 | 4.14 | Cl 41% | 1.28 | 0.96 | 0.80 | 1.01 |
| 45 | 4.21 | S 36% | 0.62 | 0.91 | 0.29 | 0.61 |
| 46 | 4.32 | Cl 43% | 1.20 | 0.99 | 0.71 | 0.97 |
| 47 | 4.38 | S 42% | 0.67 | 0.74 | 0.21 | 0.54 |
| 48 | 4.49 | Ca 39% | 0.92 | 1.02 | 0.42 | 0.78 |
| 49 | 4.51 | S 39% | 1.12 | 1.02 | 0.37 | 0.84 |
| 50 | 4.62 | Cl 41% | 1.07 | 0.78 | 0.69 | 0.85 |
| 51 | 4.65 | S 32% | 1.05 | 0.59 | 0.45 | 0.70 |
| 52 | 4.76 | S 38% | 1.35 | 1.22 | 0.55 | 1.04 |
| 53 | 4.79 | S 34% | 0.90 | 0.91 | 0.52 | 0.78 |
| 54 | 4.90 | Cl 31% | 0.96 | 0.86 | 0.38 | 0.73 |
| 55 | 4.94 | S 27% | 1.01 | 0.76 | 0.41 | 0.73 |
| 56 | 4.97 | Cl 34% | 0.90 | 1.14 | 0.95 | 0.99 |
| 57 | 5.05 | S 47% | 1.12 | 1.11 | 0.65 | 0.96 |
| 58 | 5.07 | Cl 44% | 1.22 | 0.81 | 0.72 | 0.92 |
| 59 | 5.10 | Cl 49% | 1.07 | 1.35 | 1.19 | 1.20 |
| 60 | 5.20 | Cl 29% | 0.99 | 0.67 | 0.58 | 0.75 |
| 61 | 5.27 | S 32% | 0.47 | 0.63 | 0.42 | 0.50 |
| 62 | 5.32 | Cl 27% | 0.82 | 0.93 | 0.68 | 0.81 |
| 63 | 5.37 | Cl 31% | 0.80 | 0.79 | 0.62 | 0.74 |
| 64 | 5.45 | Cl 31% | 1.43 | 1.11 | 0.92 | 1.15 |
| 65 | 5.50 | Cl 34% | 1.31 | 1.18 | 0.98 | 1.16 |
| 66 | 5.57 | Cl 35% | 0.97 | 1.07 | 0.57 | 0.87 |
| 67 | 5.68 | S 36% | 0.60 | 0.88 | 0.76 | 0.75 |
| 68 | 5.71 | S 33% | 1.00 | 0.91 | 0.74 | 0.88 |
| 69 | 5.75 | S 28% | 0.60 | 1.17 | 0.42 | 0.73 |
| 70 | 5.82 | S 37% | 0.10 | 0.61 | 0.51 | 0.41 |
| 71 | 5.84 | Ca 33% | 1.01 | 0.79 | 0.64 | 0.81 |
| 72 | 5.90 | Ca 36% | 0.88 | 0.95 | 0.63 | 0.82 |
| 73 | 5.98 | Cl 34% | 0.57 | 0.97 | 0.63 | 0.72 |
| 74 | 6.04 | Cl 32% | 0.74 | 1.04 | 0.62 | 0.80 |
| 75 | 6.07 | S 40% | 0.53 | 1.03 | 0.63 | 0.73 |
| 76 | 6.14 | S 43% | 1.06 | 1.24 | 0.90 | 1.07 |
| 77 | 6.19 | Cl 35% | 0.75 | 1.16 | 0.90 | 0.93 |
| 78 | 6.22 | Cl 28% | 0.67 | 0.52 | 0.68 | 0.63 |
| 79 | 6.29 | Ca 27% | 1.12 | 0.50 | 0.65 | 0.76 |
| 80 | 6.37 | S 36% | 0.94 | 0.96 | 0.89 | 0.93 |
| 81 | 6.40 | Cl 28% | 1.07 | 1.01 | 0.81 | 0.96 |
| 82 | 6.44 | S 29% | 0.75 | 0.27 | 0.51 | 0.51 |
| 83 | 6.53 | Al 44% | 0.62 | −0.59 | 0.16 | 0.06 |
| 84 | 6.63 | Cl 37% | 0.71 | 1.07 | 0.58 | 0.79 |
| 85 | 6.68 | Ca 32% | 0.97 | 0.88 | 0.80 | 0.88 |
| 86 | 6.77 | Ca 34% | 1.10 | 1.01 | 0.92 | 1.01 |
| 87 | 6.98 | Ca 34% | 0.88 | 1.07 | 1.11 | 1.02 |
| 88 | 7.02 | Ca 33% | 0.95 | 1.21 | 1.28 | 1.14 |
| 89 | 7.09 | Ca 42% | 1.33 | 1.05 | 1.46 | 1.28 |
| 90 | 7.12 | Ca 36% | 1.16 | 1.16 | 1.11 | 1.14 |
| 91 | 7.19 | Ca 35% | 0.74 | 0.86 | 0.95 | 0.85 |
| 92 | 7.26 | Ca 32% | 0.66 | 0.87 | 1.01 | 0.85 |
| 93 | 7.27 | Ca 38% | 0.98 | 1.12 | 1.29 | 1.13 |
| 94 | 7.33 | S 37% | 1.01 | 1.31 | 0.85 | 1.06 |
| 95 | 7.42 | Ca 37% | 1.20 | 1.25 | 1.62 | 1.36 |
| 96 | 7.52 | Ca 47% | 0.74 | 0.97 | 1.06 | 0.92 |
| 97 | 7.54 | Ca 33% | 0.94 | 1.03 | 1.14 | 1.04 |
| 98 | 7.66 | Ca 36% | 0.72 | 0.93 | 0.90 | 0.85 |
| 99 | 7.70 | Ca 42% | 0.85 | 0.98 | 1.52 | 1.12 |
| 100 | 7.72 | Ca 38% | 1.10 | 1.20 | 1.07 | 1.12 |
| 101 | 7.79 | Ca 32% | 1.14 | 0.97 | 1.32 | 1.15 |
| 102 | 7.85 | S 33% | 0.92 | 1.02 | 0.93 | 0.96 |
| 103 | 7.91 | Ca 43% | 1.04 | 1.05 | 1.13 | 1.07 |
| 104 | 7.95 | Ca 49% | 0.93 | 1.02 | 1.59 | 1.18 |
| 105 | 8.05 | Ca 35% | 0.43 | 0.60 | 0.59 | 0.54 |
| 106 | 8.06 | Ca 30% | 0.87 | 0.79 | 0.84 | 0.83 |
| 107 | 8.12 | Al 30% | 0.27 | 0.61 | 0.52 | 0.46 |
| 108 | 8.20 | Ca 38% | 0.89 | 0.77 | 0.68 | 0.78 |
| 109 | 8.23 | S 36% | 0.75 | 0.63 | 0.62 | 0.67 |
| 110 | 8.26 | Ca 44% | 0.83 | 1.01 | 0.82 | 0.89 |
| 111 | 8.35 | Ca 36% | 1.08 | 0.98 | 1.20 | 1.09 |
| 112 | 8.44 | Ca 44% | 0.96 | 0.70 | 0.89 | 0.85 |
| 113 | 8.48 | O 28% | 0.49 | 0.60 | 0.67 | 0.59 |
| 114 | 8.70 | S 31% | 0.74 | 0.31 | 0.41 | 0.49 |
| 115 | 8.83 | S 34% | 0.80 | 0.61 | 0.61 | 0.67 |
| 116 | 8.87 | S 33% | 0.77 | 0.74 | 0.62 | 0.71 |
| 117 | 9.05 | Al 63% | −0.26 | 0.10 | 0.11 | −0.02 |
| 118 | 9.13 | Ca 29% | 0.55 | 0.48 | 0.40 | 0.48 |
| 119 | 9.14 | Al 49% | 0.15 | 0.19 | 0.23 | 0.19 |
| 120 | 9.49 | O 30% | 0.27 | 0.37 | 0.38 | 0.34 |
| 121 | 9.76 | S 28% | 0.25 | 0.59 | 0.32 | 0.39 |
| 122 | 9.77 | O 46% | −0.22 | 0.12 | 0.14 | 0.01 |
| 123 | 9.87 | Al 34% | 0.21 | −0.06 | 0.19 | 0.11 |
| 124 | 9.94 | O 60% | −0.02 | 0.01 | 0.17 | 0.06 |
| 125 | 10.09 | O 53% | 0.03 | 0.32 | 0.15 | 0.17 |
| 126 | 10.12 | O 54% | −0.03 | 0.20 | 0.10 | 0.09 |
| 127 | 10.38 | O 45% | 0.16 | 0.23 | 0.16 | 0.18 |
| 128 | 10.54 | O 45% | 0.21 | 0.22 | 0.07 | 0.17 |
| 129 | 10.60 | Al 33% | 0.31 | 0.34 | 0.08 | 0.25 |
| 130 | 10.66 | Al 51% | 0.17 | 0.15 | 0.03 | 0.12 |
| 131 | 11.15 | O 50% | 0.12 | 0.17 | 0.17 | 0.15 |
| 132 | 11.24 | O 43% | 0.27 | 0.19 | 0.15 | 0.20 |
| 133 | 11.34 | O 43% | 0.28 | 0.21 | 0.19 | 0.23 |
| 134 | 11.56 | O 41% | 0.17 | 0.37 | 0.23 | 0.25 |
| 135 | 12.54 | O 44% | 0.34 | 0.37 | 0.19 | 0.30 |
| 136 | 12.88 | Al 50% | 0.34 | 0.19 | 0.44 | 0.32 |
| 137 | 13.09 | Al 51% | 0.13 | 0.21 | 0.24 | 0.19 |
| 138 | 13.23 | Al 63% | 0.15 | 0.19 | 0.34 | 0.23 |
| 139 | 13.38 | Al 53% | 0.22 | 0.29 | 0.31 | 0.27 |
| 140 | 13.67 | Al 44% | 0.35 | 0.48 | 0.29 | 0.37 |
| 141 | 14.12 | Al 55% | 0.50 | 0.51 | 0.20 | 0.41 |
| 142 | 14.20 | Al 54% | 0.27 | 0.29 | 0.38 | 0.31 |
| 143 | 14.83 | Al 58% | 0.34 | 0.38 | 0.32 | 0.34 |
| 144 | 15.22 | Al 59% | 0.27 | 0.38 | 0.39 | 0.35 |
| 145 | 15.68 | Al 71% | 0.51 | 0.54 | 0.41 | 0.49 |
| 146 | 16.53 | Al 77% | 0.43 | 0.50 | 0.28 | 0.40 |
| 147 | 16.65 | Al 75% | 0.56 | 0.45 | 0.31 | 0.44 |
| 148 | 16.73 | Al 83% | 0.54 | 0.45 | 0.36 | 0.45 |
| 149 | 16.82 | Al 76% | 0.47 | 0.48 | 0.28 | 0.41 |
| 150 | 16.95 | Al 82% | 0.38 | 0.47 | 0.20 | 0.35 |
| 151 | 17.15 | Al 78% | 0.48 | 0.54 | 0.21 | 0.41 |
| 152 | 17.20 | Al 68% | 0.51 | 0.63 | 0.25 | 0.47 |
| 153 | 17.37 | Al 76% | 0.48 | 0.58 | 0.20 | 0.42 |
| 154 | 17.60 | Al 73% | 0.61 | 0.63 | 0.31 | 0.52 |
| 155 | 18.10 | Al 72% | 0.53 | 0.63 | 0.20 | 0.45 |
| 156 | 18.41 | Al 66% | 0.65 | 0.69 | 0.14 | 0.49 |
| 157 | 19.45 | O 68% | 1.03 | 0.97 | 0.32 | 0.78 |
| 158 | 19.63 | O 74% | 0.88 | 1.30 | 0.32 | 0.84 |
| 159 | 19.74 | O 71% | 0.96 | 0.90 | 0.32 | 0.73 |
| 160 | 20.15 | O 75% | 0.94 | 1.09 | 0.28 | 0.77 |
| 161 | 20.25 | O 74% | 0.95 | 0.98 | 0.24 | 0.72 |
| 162 | 20.34 | O 73% | 1.06 | 1.09 | 0.26 | 0.81 |
| 163 | 20.44 | O 74% | 0.95 | 1.08 | 0.27 | 0.77 |
| 164 | 20.74 | O 74% | 0.95 | 1.12 | 0.20 | 0.75 |
| 165 | 20.86 | O 77% | 1.07 | 1.05 | 0.27 | 0.80 |
| 166 | 21.04 | O 73% | 0.97 | 1.09 | 0.25 | 0.77 |
| 167 | 21.14 | O 73% | 1.18 | 1.00 | 0.22 | 0.80 |
| 168 | 21.25 | O 76% | 0.97 | 1.15 | 0.29 | 0.80 |
| 169 | 21.70 | O 77% | 0.98 | 1.17 | 0.20 | 0.78 |
| 170 | 22.11 | O 83% | 1.07 | 0.89 | 0.13 | 0.70 |
| 171 | 22.19 | O 82% | 0.94 | 1.01 | 0.18 | 0.71 |
| 172 | 22.22 | O 80% | 0.89 | 0.93 | 0.17 | 0.66 |
| 173 | 22.63 | O 78% | 0.93 | 0.98 | 0.17 | 0.69 |
| 174 | 22.85 | O 81% | 0.93 | 1.00 | 0.16 | 0.70 |
| 175 | 23.03 | O 75% | 1.02 | 0.76 | 0.15 | 0.64 |
| 176 | 23.27 | O 73% | 0.81 | 0.89 | 0.14 | 0.61 |
| 177 | 23.39 | O 77% | 0.90 | 0.97 | 0.19 | 0.69 |
| 178 | 23.71 | O 69% | 0.80 | 0.92 | 0.19 | 0.64 |
| 179 | 23.98 | O 69% | 0.87 | 0.93 | 0.20 | 0.67 |
| 180 | 24.28 | O 74% | 0.93 | 0.99 | 0.13 | 0.69 |

Over the whole mesh, with the branches numbered by frequency at each wave vector:

| Branch | Range (THz) | Mean γ | Its standard deviation | Heat capacity at 300 K (k) | Mostly |
| --- | --- | --- | --- | --- | --- |
| 1 | 0.32 to 1.47 | 0.77 | 0.64 | 0.997 | Cl 41% |
| 2 | 0.39 to 1.55 | 1.04 | 0.61 | 0.997 | Cl 50% |
| 3 | 0.55 to 1.64 | 1.67 | 0.72 | 0.996 | Cl 54% |
| 4 | 1.01 to 1.79 | 1.35 | 0.68 | 0.995 | Cl 57% |
| 5 | 1.18 to 1.87 | 1.05 | 0.55 | 0.994 | Cl 49% |
| 6 | 1.30 to 1.94 | 0.82 | 0.54 | 0.994 | Cl 53% |
| 7 | 1.59 to 2.00 | 0.54 | 0.47 | 0.993 | Cl 60% |
| 8 | 1.64 to 2.10 | 0.59 | 0.48 | 0.992 | Cl 56% |
| 9 | 1.77 to 2.16 | 0.80 | 0.52 | 0.991 | Cl 49% |
| 10 | 1.89 to 2.25 | 1.05 | 0.52 | 0.991 | Cl 49% |
| 11 | 1.94 to 2.30 | 0.93 | 0.39 | 0.990 | Cl 44% |
| 12 | 2.03 to 2.36 | 1.25 | 0.47 | 0.989 | Cl 45% |
| 13 | 2.13 to 2.41 | 1.05 | 0.40 | 0.989 | Cl 42% |
| 14 | 2.20 to 2.48 | 1.05 | 0.44 | 0.988 | Cl 40% |
| 15 | 2.28 to 2.53 | 1.00 | 0.35 | 0.988 | Cl 37% |
| 16 | 2.37 to 2.61 | 1.02 | 0.37 | 0.987 | Ca 36% |
| 17 | 2.41 to 2.66 | 1.06 | 0.35 | 0.986 | Ca 37% |
| 18 | 2.46 to 2.69 | 0.95 | 0.38 | 0.986 | Cl 37% |
| 19 | 2.51 to 2.77 | 0.97 | 0.35 | 0.985 | Cl 38% |
| 20 | 2.62 to 2.82 | 0.81 | 0.28 | 0.984 | Ca 39% |
| 21 | 2.66 to 2.89 | 0.89 | 0.27 | 0.983 | Ca 39% |
| 22 | 2.72 to 2.94 | 0.91 | 0.25 | 0.983 | Ca 38% |
| 23 | 2.79 to 3.00 | 0.88 | 0.28 | 0.982 | Ca 37% |
| 24 | 2.86 to 3.09 | 0.85 | 0.29 | 0.981 | Ca 37% |
| 25 | 2.94 to 3.12 | 0.85 | 0.22 | 0.980 | Ca 37% |
| 26 | 3.01 to 3.18 | 0.88 | 0.26 | 0.980 | Cl 39% |
| 27 | 3.06 to 3.23 | 0.86 | 0.25 | 0.979 | Cl 39% |
| 28 | 3.11 to 3.32 | 0.76 | 0.23 | 0.978 | Cl 39% |
| 29 | 3.22 to 3.38 | 0.72 | 0.22 | 0.977 | Cl 41% |
| 30 | 3.29 to 3.42 | 0.76 | 0.20 | 0.976 | Cl 42% |
| 31 | 3.34 to 3.48 | 0.77 | 0.23 | 0.976 | Cl 40% |
| 32 | 3.38 to 3.58 | 0.75 | 0.20 | 0.975 | Cl 37% |
| 33 | 3.47 to 3.65 | 0.75 | 0.16 | 0.973 | Cl 36% |
| 34 | 3.53 to 3.72 | 0.76 | 0.18 | 0.972 | Cl 37% |
| 35 | 3.63 to 3.81 | 0.88 | 0.20 | 0.971 | Cl 40% |
| 36 | 3.67 to 3.85 | 0.80 | 0.15 | 0.970 | Cl 39% |
| 37 | 3.74 to 3.94 | 0.82 | 0.17 | 0.969 | Cl 41% |
| 38 | 3.79 to 4.00 | 0.82 | 0.16 | 0.968 | Cl 41% |
| 39 | 3.83 to 4.03 | 0.81 | 0.13 | 0.968 | Cl 43% |
| 40 | 3.87 to 4.09 | 0.84 | 0.17 | 0.967 | Cl 44% |
| 41 | 3.93 to 4.13 | 0.84 | 0.15 | 0.966 | Cl 43% |
| 42 | 4.01 to 4.21 | 0.84 | 0.13 | 0.965 | Cl 40% |
| 43 | 4.05 to 4.28 | 0.82 | 0.12 | 0.964 | Cl 38% |
| 44 | 4.11 to 4.34 | 0.85 | 0.15 | 0.963 | Cl 39% |
| 45 | 4.17 to 4.41 | 0.83 | 0.12 | 0.962 | Cl 36% |
| 46 | 4.22 to 4.48 | 0.83 | 0.13 | 0.961 | Cl 35% |
| 47 | 4.30 to 4.53 | 0.82 | 0.13 | 0.960 | Cl 34% |
| 48 | 4.35 to 4.56 | 0.81 | 0.12 | 0.959 | Cl 33% |
| 49 | 4.42 to 4.61 | 0.80 | 0.11 | 0.958 | Cl 33% |
| 50 | 4.50 to 4.70 | 0.80 | 0.12 | 0.956 | Cl 33% |
| 51 | 4.54 to 4.76 | 0.82 | 0.13 | 0.955 | Cl 33% |
| 52 | 4.59 to 4.78 | 0.85 | 0.12 | 0.954 | Cl 33% |
| 53 | 4.68 to 4.85 | 0.83 | 0.11 | 0.953 | Cl 33% |
| 54 | 4.74 to 4.92 | 0.86 | 0.13 | 0.951 | Cl 33% |
| 55 | 4.79 to 4.97 | 0.88 | 0.12 | 0.950 | Cl 34% |
| 56 | 4.89 to 5.03 | 0.87 | 0.10 | 0.949 | Cl 35% |
| 57 | 4.95 to 5.13 | 0.87 | 0.09 | 0.948 | Cl 35% |
| 58 | 5.02 to 5.18 | 0.88 | 0.13 | 0.947 | Cl 35% |
| 59 | 5.09 to 5.24 | 0.88 | 0.12 | 0.945 | Cl 34% |
| 60 | 5.14 to 5.28 | 0.87 | 0.15 | 0.944 | Cl 33% |
| 61 | 5.18 to 5.35 | 0.88 | 0.13 | 0.943 | Cl 32% |
| 62 | 5.25 to 5.40 | 0.89 | 0.15 | 0.942 | Cl 30% |
| 63 | 5.31 to 5.48 | 0.86 | 0.17 | 0.940 | Cl 31% |
| 64 | 5.38 to 5.53 | 0.85 | 0.21 | 0.939 | Cl 30% |
| 65 | 5.41 to 5.60 | 0.87 | 0.15 | 0.938 | Cl 31% |
| 66 | 5.46 to 5.65 | 0.78 | 0.12 | 0.936 | Cl 28% |
| 67 | 5.52 to 5.72 | 0.77 | 0.12 | 0.935 | S 27% |
| 68 | 5.62 to 5.79 | 0.78 | 0.13 | 0.933 | S 28% |
| 69 | 5.71 to 5.87 | 0.79 | 0.10 | 0.932 | S 29% |
| 70 | 5.77 to 5.93 | 0.81 | 0.11 | 0.930 | S 30% |
| 71 | 5.81 to 5.98 | 0.79 | 0.12 | 0.929 | S 29% |
| 72 | 5.87 to 6.03 | 0.79 | 0.10 | 0.928 | S 30% |
| 73 | 5.94 to 6.11 | 0.79 | 0.11 | 0.926 | S 30% |
| 74 | 5.99 to 6.19 | 0.80 | 0.11 | 0.925 | S 29% |
| 75 | 6.07 to 6.22 | 0.79 | 0.11 | 0.923 | S 30% |
| 76 | 6.15 to 6.27 | 0.79 | 0.12 | 0.922 | S 29% |
| 77 | 6.19 to 6.36 | 0.79 | 0.12 | 0.920 | S 29% |
| 78 | 6.23 to 6.42 | 0.80 | 0.14 | 0.918 | Cl 30% |
| 79 | 6.27 to 6.50 | 0.81 | 0.12 | 0.917 | Ca 27% |
| 80 | 6.35 to 6.58 | 0.82 | 0.13 | 0.915 | S 28% |
| 81 | 6.40 to 6.67 | 0.81 | 0.17 | 0.914 | Ca 29% |
| 82 | 6.46 to 6.72 | 0.78 | 0.18 | 0.912 | Ca 28% |
| 83 | 6.50 to 6.79 | 0.83 | 0.17 | 0.910 | Ca 28% |
| 84 | 6.60 to 6.88 | 0.82 | 0.19 | 0.908 | Ca 29% |
| 85 | 6.63 to 6.99 | 0.86 | 0.21 | 0.906 | Ca 30% |
| 86 | 6.77 to 7.05 | 0.80 | 0.23 | 0.905 | Ca 28% |
| 87 | 6.86 to 7.08 | 0.84 | 0.18 | 0.903 | S 29% |
| 88 | 6.92 to 7.12 | 0.82 | 0.25 | 0.902 | Ca 29% |
| 89 | 6.96 to 7.16 | 0.90 | 0.22 | 0.900 | Ca 32% |
| 90 | 7.02 to 7.23 | 0.96 | 0.23 | 0.899 | Ca 32% |
| 91 | 7.07 to 7.25 | 0.98 | 0.25 | 0.898 | Ca 31% |
| 92 | 7.12 to 7.29 | 1.02 | 0.22 | 0.896 | Ca 32% |
| 93 | 7.17 to 7.38 | 1.04 | 0.24 | 0.895 | Ca 32% |
| 94 | 7.22 to 7.42 | 1.10 | 0.29 | 0.893 | Ca 32% |
| 95 | 7.27 to 7.51 | 1.02 | 0.24 | 0.891 | Ca 33% |
| 96 | 7.33 to 7.58 | 1.04 | 0.26 | 0.890 | Ca 33% |
| 97 | 7.39 to 7.65 | 1.01 | 0.25 | 0.888 | Ca 34% |
| 98 | 7.43 to 7.72 | 0.98 | 0.16 | 0.886 | Ca 34% |
| 99 | 7.49 to 7.76 | 0.95 | 0.17 | 0.885 | Ca 34% |
| 100 | 7.56 to 7.81 | 1.00 | 0.17 | 0.883 | Ca 36% |
| 101 | 7.61 to 7.85 | 0.99 | 0.18 | 0.882 | Ca 36% |
| 102 | 7.65 to 7.90 | 0.99 | 0.17 | 0.880 | Ca 36% |
| 103 | 7.73 to 7.96 | 0.95 | 0.16 | 0.878 | Ca 35% |
| 104 | 7.80 to 8.04 | 0.92 | 0.14 | 0.877 | Ca 36% |
| 105 | 7.86 to 8.11 | 0.93 | 0.20 | 0.875 | Ca 36% |
| 106 | 7.94 to 8.18 | 0.91 | 0.20 | 0.873 | Ca 36% |
| 107 | 8.01 to 8.22 | 0.84 | 0.16 | 0.871 | Ca 36% |
| 108 | 8.07 to 8.33 | 0.81 | 0.14 | 0.869 | Ca 37% |
| 109 | 8.15 to 8.37 | 0.80 | 0.14 | 0.867 | Ca 37% |
| 110 | 8.20 to 8.50 | 0.77 | 0.14 | 0.865 | Ca 37% |
| 111 | 8.26 to 8.56 | 0.70 | 0.16 | 0.862 | Ca 33% |
| 112 | 8.30 to 8.70 | 0.65 | 0.17 | 0.860 | Ca 31% |
| 113 | 8.39 to 8.74 | 0.62 | 0.15 | 0.858 | Ca 30% |
| 114 | 8.50 to 8.82 | 0.61 | 0.15 | 0.855 | Ca 29% |
| 115 | 8.60 to 8.89 | 0.66 | 0.17 | 0.852 | Ca 29% |
| 116 | 8.71 to 8.98 | 0.58 | 0.21 | 0.849 | Ca 25% |
| 117 | 8.80 to 9.09 | 0.50 | 0.18 | 0.846 | S 25% |
| 118 | 8.86 to 9.23 | 0.54 | 0.21 | 0.842 | Ca 25% |
| 119 | 8.95 to 9.45 | 0.36 | 0.22 | 0.838 | O 30% |
| 120 | 9.16 to 9.55 | 0.31 | 0.21 | 0.833 | O 34% |
| 121 | 9.23 to 9.75 | 0.19 | 0.11 | 0.828 | O 41% |
| 122 | 9.45 to 9.77 | 0.21 | 0.12 | 0.824 | O 38% |
| 123 | 9.63 to 9.89 | 0.24 | 0.12 | 0.819 | O 34% |
| 124 | 9.71 to 9.98 | 0.22 | 0.12 | 0.815 | O 37% |
| 125 | 9.86 to 10.29 | 0.18 | 0.07 | 0.810 | O 42% |
| 126 | 10.02 to 10.46 | 0.15 | 0.07 | 0.805 | O 45% |
| 127 | 10.09 to 10.72 | 0.12 | 0.04 | 0.798 | O 45% |
| 128 | 10.28 to 10.83 | 0.14 | 0.03 | 0.791 | O 43% |
| 129 | 10.44 to 10.99 | 0.15 | 0.05 | 0.787 | O 44% |
| 130 | 10.61 to 11.22 | 0.16 | 0.04 | 0.781 | O 43% |
| 131 | 10.89 to 11.43 | 0.17 | 0.04 | 0.772 | O 42% |
| 132 | 11.13 to 11.54 | 0.19 | 0.04 | 0.765 | O 40% |
| 133 | 11.37 to 11.93 | 0.20 | 0.03 | 0.756 | O 42% |
| 134 | 11.61 to 12.34 | 0.25 | 0.03 | 0.747 | O 36% |
| 135 | 11.74 to 12.51 | 0.26 | 0.04 | 0.737 | O 40% |
| 136 | 12.10 to 12.86 | 0.28 | 0.04 | 0.726 | Al 36% |
| 137 | 12.26 to 13.09 | 0.30 | 0.03 | 0.716 | Al 41% |
| 138 | 12.60 to 13.67 | 0.27 | 0.05 | 0.699 | Al 52% |
| 139 | 13.36 to 14.11 | 0.27 | 0.04 | 0.679 | Al 56% |
| 140 | 13.71 to 14.57 | 0.29 | 0.04 | 0.662 | Al 54% |
| 141 | 14.00 to 14.84 | 0.29 | 0.04 | 0.651 | Al 56% |
| 142 | 14.25 to 15.07 | 0.30 | 0.04 | 0.640 | Al 60% |
| 143 | 14.84 to 15.37 | 0.32 | 0.03 | 0.629 | Al 63% |
| 144 | 15.06 to 15.57 | 0.34 | 0.01 | 0.620 | Al 64% |
| 145 | 15.65 to 16.07 | 0.43 | 0.05 | 0.603 | Al 71% |
| 146 | 15.93 to 16.53 | 0.40 | 0.03 | 0.585 | Al 79% |
| 147 | 16.30 to 16.65 | 0.42 | 0.02 | 0.577 | Al 79% |
| 148 | 16.52 to 16.73 | 0.44 | 0.04 | 0.572 | Al 78% |
| 149 | 16.64 to 16.88 | 0.44 | 0.03 | 0.568 | Al 78% |
| 150 | 16.77 to 16.97 | 0.42 | 0.03 | 0.564 | Al 78% |
| 151 | 16.93 to 17.15 | 0.42 | 0.02 | 0.558 | Al 74% |
| 152 | 17.04 to 17.25 | 0.48 | 0.02 | 0.554 | Al 71% |
| 153 | 17.12 to 17.37 | 0.46 | 0.03 | 0.549 | Al 73% |
| 154 | 17.29 to 17.59 | 0.50 | 0.02 | 0.544 | Al 71% |
| 155 | 17.86 to 18.16 | 0.48 | 0.02 | 0.523 | Al 69% |
| 156 | 18.03 to 18.39 | 0.48 | 0.02 | 0.517 | Al 70% |
| 157 | 19.45 to 19.59 | 0.79 | 0.01 | 0.470 | O 71% |
| 158 | 19.61 to 19.79 | 0.79 | 0.02 | 0.464 | O 73% |
| 159 | 19.78 to 20.02 | 0.80 | 0.02 | 0.458 | O 74% |
| 160 | 20.10 to 20.20 | 0.75 | 0.01 | 0.449 | O 75% |
| 161 | 20.24 to 20.39 | 0.78 | 0.01 | 0.443 | O 74% |
| 162 | 20.35 to 20.48 | 0.79 | 0.01 | 0.440 | O 74% |
| 163 | 20.43 to 20.58 | 0.79 | 0.02 | 0.437 | O 74% |
| 164 | 20.58 to 20.78 | 0.78 | 0.01 | 0.431 | O 75% |
| 165 | 20.78 to 21.02 | 0.76 | 0.02 | 0.426 | O 73% |
| 166 | 21.03 to 21.20 | 0.79 | 0.01 | 0.417 | O 76% |
| 167 | 21.18 to 21.42 | 0.81 | 0.01 | 0.411 | O 77% |
| 168 | 21.28 to 21.81 | 0.77 | 0.02 | 0.398 | O 77% |
| 169 | 21.70 to 22.14 | 0.72 | 0.04 | 0.392 | O 79% |
| 170 | 21.88 to 22.20 | 0.69 | 0.03 | 0.388 | O 81% |
| 171 | 22.15 to 22.46 | 0.69 | 0.02 | 0.383 | O 79% |
| 172 | 22.24 to 22.58 | 0.67 | 0.01 | 0.377 | O 78% |
| 173 | 22.57 to 22.79 | 0.68 | 0.01 | 0.370 | O 77% |
| 174 | 22.70 to 22.98 | 0.68 | 0.02 | 0.364 | O 76% |
| 175 | 22.99 to 23.18 | 0.63 | 0.01 | 0.358 | O 77% |
| 176 | 23.08 to 23.37 | 0.64 | 0.01 | 0.353 | O 72% |
| 177 | 23.33 to 23.58 | 0.64 | 0.02 | 0.346 | O 72% |
| 178 | 23.58 to 23.82 | 0.66 | 0.01 | 0.339 | O 71% |
| 179 | 23.72 to 23.99 | 0.69 | 0.02 | 0.334 | O 72% |
| 180 | 24.03 to 24.98 | 0.67 | 0.02 | 0.327 | O 72% |

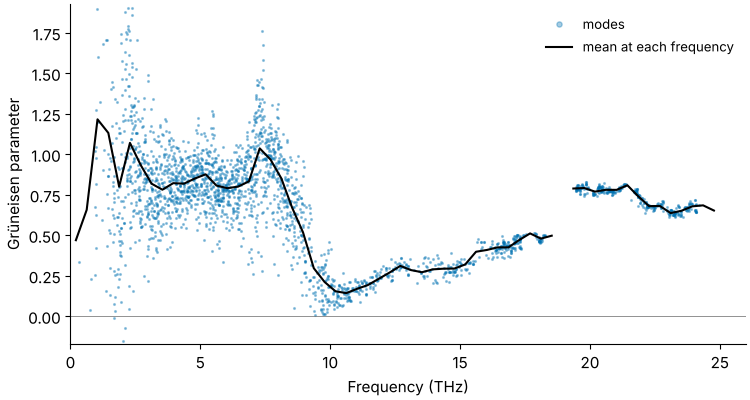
The volume Grüneisen parameters of 2,500 modes of S2 picked at random from the mesh, of which 18 lie outside the plot. A positive one softens as the crystal swells. Modes with a negative one hold 0.4% of the heat capacity at 300 K.

### Expansion to first order

Warming at a fixed cell builds up a thermal pressure, positive in compression, whose slope with temperature is Σ c·γᵢ/V over the modes, where c is a mode's heat capacity. Letting the cell yield turns that into α = S·Σ c·γ/V. At 300 K, Cv = 2.4394 k per atom and V = 21.020 Å³ per atom, so Cv/V = 1.6022 MPa/K.

| Direction | γ, weighted by heat capacity | Thermal pressure's slope (MPa/K) | α (10⁻⁶/K) |
| --- | --- | --- | --- |
| xx | 0.903 | 1.447 | 11.77 |
| yy | 0.661 | 1.059 | 4.56 |
| zz | 0.688 | 1.103 | 16.67 |
| yz | 0.006 | 0.009 | −2.63 |
| xz | 0.116 | 0.186 | 19.64 |
| xy | −0.055 | −0.088 | −3.87 |

The first three add up to a volume coefficient of 33.0×10⁻⁶/K, and the shears are engineering strains. The tensor's principal values are 3.5, 4.9, 24.6×10⁻⁶/K. Zero-point motion alone swells the static cell by 0.69% in volume. The heat capacity at constant pressure adds T·V·α·C·α, which is 0.0202 k per atom at 300 K.

| T (K) | γ = αBV/Cv | α along a (10⁻⁶/K) | along b | along c | α volume | Volume over the static one (%) | Cp (J/(K mol of atoms)) |
| --- | --- | --- | --- | --- | --- | --- | --- |
| 30 | 1.174 | 2.24 | −0.80 | 1.88 | 4.53 | 0.692 | 1.766 |
| 40 | 1.070 | 3.40 | −0.60 | 2.97 | 7.19 | 0.697 | 3.074 |
| 50 | 1.005 | 4.45 | −0.19 | 4.05 | 9.79 | 0.706 | 4.462 |
| 75 | 0.918 | 6.49 | 1.03 | 6.62 | 15.63 | 0.738 | 7.801 |
| 100 | 0.871 | 7.85 | 2.05 | 8.71 | 20.11 | 0.783 | 10.583 |
| 125 | 0.839 | 8.80 | 2.82 | 10.25 | 23.39 | 0.837 | 12.791 |
| 150 | 0.814 | 9.50 | 3.43 | 11.35 | 25.82 | 0.899 | 14.562 |
| 200 | 0.780 | 10.51 | 4.39 | 12.74 | 29.20 | 1.037 | 17.221 |
| 250 | 0.758 | 11.23 | 5.12 | 13.51 | 31.44 | 1.189 | 19.095 |
| 300 | 0.744 | 11.76 | 5.69 | 13.97 | 32.99 | 1.351 | 20.450 |
| 350 | 0.734 | 12.16 | 6.12 | 14.27 | 34.10 | 1.518 | 21.446 |
| 400 | 0.728 | 12.46 | 6.45 | 14.47 | 34.92 | 1.691 | 22.194 |
| 450 | 0.723 | 12.69 | 6.70 | 14.61 | 35.54 | 1.867 | 22.767 |
| 500 | 0.719 | 12.86 | 6.90 | 14.71 | 36.00 | 2.046 | 23.215 |
| 600 | 0.715 | 13.12 | 7.18 | 14.84 | 36.66 | 2.410 | 23.864 |
| 700 | 0.712 | 13.28 | 7.36 | 14.92 | 37.08 | 2.779 | 24.309 |
| 800 | 0.710 | 13.39 | 7.49 | 14.97 | 37.36 | 3.151 | 24.634 |
| 900 | 0.708 | 13.47 | 7.57 | 15.01 | 37.56 | 3.525 | 24.886 |
| 1000 | 0.707 | 13.52 | 7.64 | 15.03 | 37.70 | 3.902 | 25.090 |

Under 30 K the mesh is too coarse for the few modes that count.

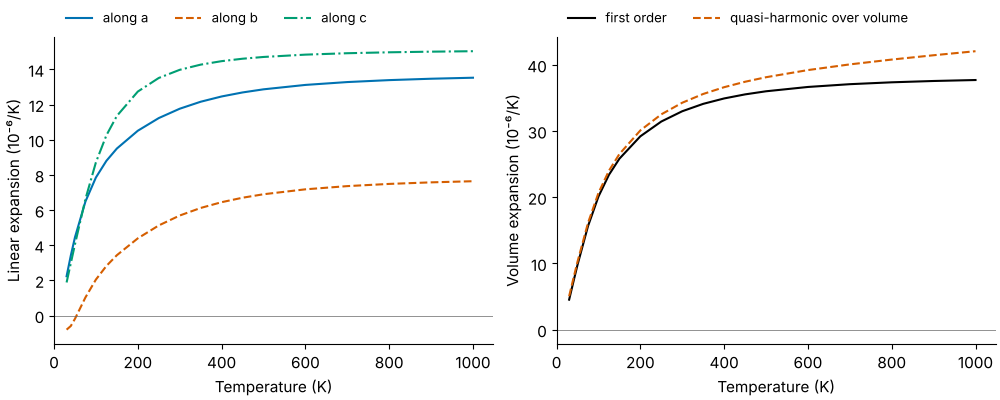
The coefficients of thermal expansion of S2, along the conventional cell's axes to first order (left) and of its volume (right). The quasi-harmonic curve ends where its least free energy leaves the volumes in the fit, or at 1,000 K.

### The quasi-harmonic approximation over volume

At each of these volumes the cell's shape and the atoms were relaxed in the static potential, and the phonons were calculated again. Energies are in meV per atom, the static one being measured from the static minimum.

| Change (%) | Volume (Å³/atom) | Static energy | Static pressure (GPa) | Lowest mode (THz) | Mean (THz) | Phonons' free energy at 0 K | 300 K | 600 K | 900 K | In the fit |
| --- | --- | --- | --- | --- | --- | --- | --- | --- | --- | --- |
| −3.5 | 20.284 | 3.12 | 1.405 | 0.33 | 9.306 | 57.73 | 21.59 | −79.03 | −217.19 | yes |
| −2.0 | 20.599 | 0.99 | 0.768 | 0.32 | 9.223 | 57.21 | 20.64 | −80.69 | −219.62 | yes |
| −1.0 | 20.810 | 0.24 | 0.373 | 0.32 | 9.168 | 56.88 | 20.01 | −81.81 | −221.26 | yes |
| 0.0 | 21.020 | 0.00 | 0.000 | 0.31 | 9.115 | 56.54 | 19.36 | −82.98 | −222.96 | yes |
| 1.0 | 21.230 | 0.23 | −0.350 | 0.31 | 9.063 | 56.22 | 18.73 | −84.09 | −224.59 | yes |
| 2.0 | 21.440 | 0.91 | −0.677 | 0.31 | 9.013 | 55.91 | 18.09 | −85.24 | −226.27 | yes |
| 3.5 | 21.755 | 2.69 | −1.129 | 0.30 | 8.941 | 55.47 | 17.15 | −86.94 | −228.76 | yes |
| 5.0 | 22.071 | 5.33 | −1.551 | 0.28 | 8.872 | 55.03 | 16.24 | −88.58 | −231.17 | yes |
| 7.0 | 22.491 | 10.13 | −2.102 | 0.26 | 8.777 | 54.45 | 15.08 | −90.64 | −234.19 | yes |
| 9.5 | 23.017 | 18.08 | −2.732 | 0.23 | 8.659 | 53.72 | 13.56 | −93.38 | −238.19 | yes |

The static energy is fitted by a third-order Birch–Murnaghan curve, which gives the calculated pressures within 0.04 GPa, and the phonons' free energy by a parabola, which misses it at 300 K by at most 0.033 meV per atom. Their sum F is least at the equilibrium volume. There B = V·∂²F/∂V², α = (∂s/∂V)/B with s the entropy, and Cp = Cv + T·V·B·α².

| T (K) | Volume (Å³/atom) | B (GPa) | α volume (10⁻⁶/K) | The same to first order | Cp (J/(K mol of atoms)) |
| --- | --- | --- | --- | --- | --- |
| 0 | 21.1722 | 35.1 | 0.0 | 0.0 | 0.000 |
| 50 | 21.1763 | 35.0 | 10.3 | 9.8 | 4.500 |
| 75 | 21.1838 | 34.9 | 16.1 | 15.6 | 7.847 |
| 100 | 21.1934 | 34.9 | 20.6 | 20.1 | 10.630 |
| 125 | 21.2050 | 34.8 | 24.0 | 23.4 | 12.836 |
| 150 | 21.2186 | 34.7 | 26.5 | 25.8 | 14.605 |
| 200 | 21.2487 | 34.5 | 30.1 | 29.2 | 17.260 |
| 250 | 21.2822 | 34.3 | 32.5 | 31.4 | 19.133 |
| 300 | 21.3177 | 34.1 | 34.3 | 33.0 | 20.484 |
| 350 | 21.3553 | 33.9 | 35.6 | 34.1 | 21.478 |
| 400 | 21.3935 | 33.7 | 36.6 | 34.9 | 22.222 |
| 450 | 21.4332 | 33.5 | 37.4 | 35.5 | 22.792 |
| 500 | 21.4741 | 33.3 | 38.1 | 36.0 | 23.238 |
| 600 | 21.5568 | 32.9 | 39.2 | 36.7 | 23.884 |
| 700 | 21.6429 | 32.5 | 40.1 | 37.1 | 24.329 |
| 800 | 21.7303 | 32.0 | 40.8 | 37.4 | 24.657 |
| 900 | 21.8198 | 31.6 | 41.4 | 37.6 | 24.913 |
| 1000 | 21.9114 | 31.2 | 42.1 | 37.7 | 25.124 |

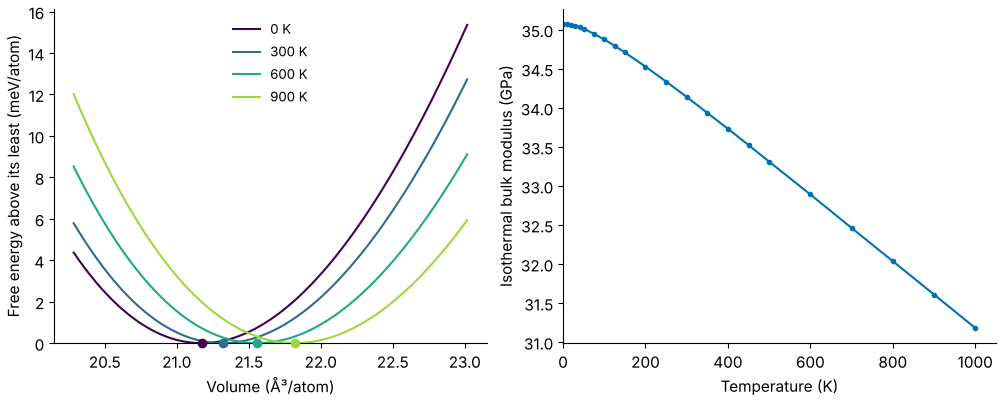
The fitted quasi-harmonic free energy of S2 against volume, each curve measured from its own lowest value, with a dot on each minimum that lies inside the range (left). The bulk modulus is the curvature at the minimum (right).

### Error bars

The first-order calculation was repeated with a supercell of 960 atoms, a mesh of 8×4×4 and strains of ±1.0%. Its lowest mode is 0.21 THz. At 300 K the two runs give the following.

| Run | α along a (10⁻⁶/K) | along b | along c | α volume | γ = αBV/Cv | Static B (GPa) | Cp (J/(K mol of atoms)) | Entropy (J/(K mol of atoms)) |
| --- | --- | --- | --- | --- | --- | --- | --- | --- |
| Main | 11.76 | 5.69 | 13.97 | 32.99 | 0.74 | 36.12 | 20.45 | 24.56 |
| Repeated | 11.66 | 5.73 | 13.72 | 32.72 | 0.74 | 36.10 | 20.45 | 24.56 |

The fit over volume was repeated without an outer volume.

| Fit | B (GPa) | α volume (10⁻⁶/K) |
| --- | --- | --- |
| All volumes | 34.14 | 34.28 |
| Without the smallest | 33.79 | 35.00 |
| Without the largest | 34.13 | 34.29 |

The potential was tested against r²SCAN+rVV10 in a cell of 60 atoms of S2, at rest and with every atom moved at random by about 0.06 Å along each axis, one way and then the opposite way. The part of the forces that changes sign is harmonic, and the part that keeps its sign is anharmonic.

| Part | DFT's rms force (eV/Å) | The potential's over DFT's, by least squares | Rms miss |
| --- | --- | --- | --- |
| Harmonic | 1.0655 | 1.00 | 2% |
| Anharmonic | 0.3228 | 0.98 | 3% |

Scaling each set of constants to match DFT gives a further row. The expansion goes as the cubic constants over the square of the harmonic ones, γ as their plain ratio, B as the harmonic ones, and the entropy as −1.5R times their logarithm.

| Value | Source | Arithmetic | Change |
| --- | --- | --- | --- |
| Volume expansion, first order (10⁻⁶/K) | supercell, mesh and strain | 32.72 − 32.99 | −0.27 |
| Volume expansion, first order (10⁻⁶/K) | the two theories | 34.28 − 32.99 | 1.29 |
| Volume expansion, first order (10⁻⁶/K) | the potential against DFT | 32.99 × (1.00²/0.98 − 1) | 0.67 |
| Volume expansion, quasi-harmonic over volume (10⁻⁶/K) | the two theories | 32.99 − 34.28 | −1.29 |
| Volume expansion, quasi-harmonic over volume (10⁻⁶/K) | the fit's range | 35.00 − 34.28 | 0.72 |
| Volume expansion, quasi-harmonic over volume (10⁻⁶/K) | the potential against DFT | 34.28 × (1.00²/0.98 − 1) | 0.70 |
| Grüneisen parameter, αBV/Cv | supercell, mesh and strain | 0.74 − 0.74 | 0.00 |
| Grüneisen parameter, αBV/Cv | the two theories | 1.29 × 0.0225, which is BV/Cv in 10⁶ K | 0.03 |
| Grüneisen parameter, αBV/Cv | the potential against DFT | 0.74 × (1.00/0.98 − 1) | 0.02 |
| Cp (J/(K mol of atoms)) | supercell, mesh and strain | 20.45 − 20.45 | 0.00 |
| Cp (J/(K mol of atoms)) | the expansion's bar | 2 × 1.48/32.99 × 0.17, which is Cp − Cv | 0.02 |
| Vibrational entropy (J/(K mol of atoms)) | supercell, mesh and strain | 24.56 − 24.56 | 0.00 |
| Vibrational entropy (J/(K mol of atoms)) | the potential against DFT | 1.5R × ln 1.00 | 0.00 |
| Static bulk modulus (GPa) | supercell, mesh and strain | 36.10 − 36.12 | −0.02 |
| Static bulk modulus (GPa) | the potential against DFT | 36.12 × (1/1.00 − 1) | 0.00 |
| Bulk modulus, quasi-harmonic over volume (GPa) | the fit's range | 33.79 − 34.14 | −0.35 |
| Bulk modulus, quasi-harmonic over volume (GPa) | the potential against DFT | 34.14 × (1/1.00 − 1) | 0.00 |

A value's bar is the root of the sum of the squares of its changes, and at least one in the last place that is printed.

## The polymorph's values

| At 300 K | Value | Error bar | The bar covers |
| --- | --- | --- | --- |
| Volume expansion, first order (10⁻⁶/K) | 33.0 | ±1.5 | supercell, mesh and strain; the two theories; the potential against DFT |
| Volume expansion, quasi-harmonic over volume (10⁻⁶/K) | 34.3 | ±1.6 | the two theories; the fit's range; the potential against DFT |
| Grüneisen parameter, αBV/Cv | 0.74 | ±0.04 | supercell, mesh and strain; the two theories; the potential against DFT |
| Cp (J/(K mol of atoms)) | 20.45 | ±0.02 | supercell, mesh and strain; the expansion's bar |
| Vibrational entropy (J/(K mol of atoms)) | 24.56 | ±0.01 | supercell, mesh and strain; the potential against DFT |
| Static bulk modulus (GPa) | 36.1 | ±0.1 | supercell, mesh and strain; the potential against DFT |
| Bulk modulus, quasi-harmonic over volume (GPa) | 34.1 | ±0.3 | the fit's range; the potential against DFT |
| Cp (J/(g K)) | 0.679 | ±0.001 | supercell, mesh and strain; the expansion's bar |
| Debye temperature of the hot limit, from the mean square frequency (K) | 688 | not calculated | nothing |

The linear expansion of S2 at 300 K, to first order and in 10⁻⁶/K, is:

| Run | Along a | Along b | Along c | Least principal value | Middle | Greatest |
| --- | --- | --- | --- | --- | --- | --- |
| Main | 11.8 | 5.7 | 14.0 | 3.5 | 4.9 | 24.6 |
| Repeated with other settings | 11.7 | 5.7 | 13.7 | 3.2 | 4.3 | 25.2 |

As a test, six supercells were drawn from the harmonic phonons' own distribution of displacements, with zero-point motion. This is the rms force that the harmonic constants miss in them, as a share of the whole, at the first of 100, 300 and 600 K where it passes 40%. The test's supercell is smaller than the phonons', and has harmonic constants of its own. A large share need not shift an element's mean frequency much.

| T (K) | All atoms of S2 | O | Al | S | Cl | Ca |
| --- | --- | --- | --- | --- | --- | --- |
| 600 | 30% | 24% | 27% | 29% | 44% | 41% |

No bar covers anharmonicity beyond the quasi-harmonic level or the functional's error. The test against DFT enters only as overall ratios of the forces in a fixed cell, and strains nothing, so the potential's error can be far over these bars, most of all in the bulk modulus. For Cl in S2 44% of the rms force isn't harmonic at 600 K, so that element's motion is rough from there. No separate long-range electric term is added to the phonons, so the splitting of longitudinal from transverse optical modes is missing at Γ and rough near it. Values above room temperature assume that the phase survives.
